# Inelastic neutron scattering: K3AgSe2O6, polymorph S28

The nominal charges in K3AgSe2O6 are K +1, Ag +1, Se +4 and O -2.

The phonons here are calculated in the learned interatomic potential that was used for the structure search.

A neutron that creates a phonon loses that phonon's energy, so the scattering at each momentum transfer Q maps the spectrum. For one mode of angular frequency ω and eigenvector e, the strength is |Σ b·exp(−Q·U·Q/2)·(Q·e)/√m|²·(n + 1)·ħ/(2ω). Σ runs over the primitive cell's N atoms, b is the natural element's coherent scattering length in pymatgen's table, U the atom's mean square displacement, m its mass and n the mode's occupation. The dynamical matrix is taken at Q with the atoms' positions in its phases, so e already holds the phase factor through which the atoms interfere. S(Q, E) is the sum of the strengths in an energy bin, averaged over the directions of Q, and divided by N and by the bin's width. Modes under 0.1 THz are left out.

## Polymorph S28

The phonons are the learned potential's, from a supercell of 288 atoms. In each of 40 shells of Q, 0.25 1/Å thick, 100 vectors were drawn at random. The table gives S(Q, E) in thousandths of fm² per meV and atom, averaged over ranges of Q in 1/Å. Empty rows are skipped. Below the optical modes the scattering comes from few of the vectors, and is the least sure. Warming fills the low modes, but its thermal factor also weakens every one-phonon line, so the warm spectrum can lie under the cold one at high energies.

| Energy (meV) | 20 K, Q 0 to 2 | 20 K, Q 2 to 4 | 20 K, Q 4 to 6 | 20 K, Q 6 to 8 | 20 K, Q 8 to 10 | 300 K, Q 2 to 10 |
| --- | --- | --- | --- | --- | --- | --- |
| 0.0 to 2.6 | 3.4 | 47.1 | 113.5 | 214.3 | 229.4 | 475.6 |
| 2.6 to 5.2 | 5.4 | 62.1 | 167.1 | 252.4 | 405.3 | 443.4 |
| 5.2 to 7.8 | 6.3 | 62.5 | 175.9 | 278.5 | 412.1 | 333.2 |
| 7.8 to 10.4 | 6.6 | 54.6 | 155.5 | 245.7 | 356.4 | 229.8 |
| 10.4 to 13.0 | 5.9 | 50.5 | 134.1 | 213.4 | 306.5 | 164.0 |
| 13.0 to 15.5 | 5.2 | 36.8 | 101.8 | 167.2 | 240.8 | 107.1 |
| 15.5 to 18.1 | 4.6 | 31.9 | 82.0 | 134.1 | 189.9 | 72.2 |
| 18.1 to 20.7 | 4.6 | 27.9 | 71.1 | 115.9 | 164.6 | 58.5 |
| 20.7 to 23.3 | 4.4 | 23.5 | 63.7 | 101.7 | 142.5 | 48.3 |
| 23.3 to 25.9 | 1.9 | 11.3 | 30.2 | 50.7 | 71.3 | 22.2 |
| 25.9 to 28.5 | 1.2 | 6.8 | 18.9 | 30.5 | 41.5 | 12.4 |
| 31.1 to 33.7 | 0.5 | 3.7 | 9.7 | 16.1 | 21.8 | 6.4 |
| 36.3 to 38.9 | 0.3 | 2.6 | 6.3 | 10.4 | 14.8 | 4.0 |
| 44.1 to 46.6 | 2.2 | 13.2 | 33.2 | 55.3 | 77.5 | 14.7 |
| 46.6 to 49.2 | 2.6 | 14.9 | 36.5 | 63.4 | 83.3 | 17.5 |
| 49.2 to 51.8 | 0.6 | 3.3 | 7.9 | 13.2 | 17.9 | 4.3 |
| 51.8 to 54.4 | 0.5 | 3.4 | 8.4 | 14.1 | 19.5 | 4.5 |
| 54.4 to 57.0 | 0.7 | 4.9 | 12.8 | 21.1 | 28.0 | 6.1 |
| 57.0 to 59.6 | 0.7 | 4.1 | 10.1 | 17.9 | 25.4 | 6.0 |
| 59.6 to 62.2 | 0.0 | 0.1 | 0.3 | 0.5 | 1.1 | 0.2 |
| 88.1 to 90.7 | 0.2 | 1.5 | 3.2 | 6.3 | 8.5 | 2.0 |
| 90.7 to 93.3 | 0.2 | 1.4 | 3.0 | 6.0 | 7.6 | 1.8 |
| 93.3 to 95.9 | 0.5 | 4.9 | 9.6 | 18.3 | 25.1 | 5.8 |
| 95.9 to 98.5 | 0.6 | 6.2 | 12.7 | 25.7 | 32.2 | 7.0 |
| 98.5 to 101.1 | 0.4 | 3.0 | 6.0 | 11.3 | 14.3 | 3.2 |
| 101.1 to 103.7 | 1.6 | 6.4 | 14.9 | 27.8 | 38.3 | 8.2 |
| 103.7 to 106.2 | 0.4 | 2.0 | 4.5 | 9.1 | 12.4 | 2.6 |

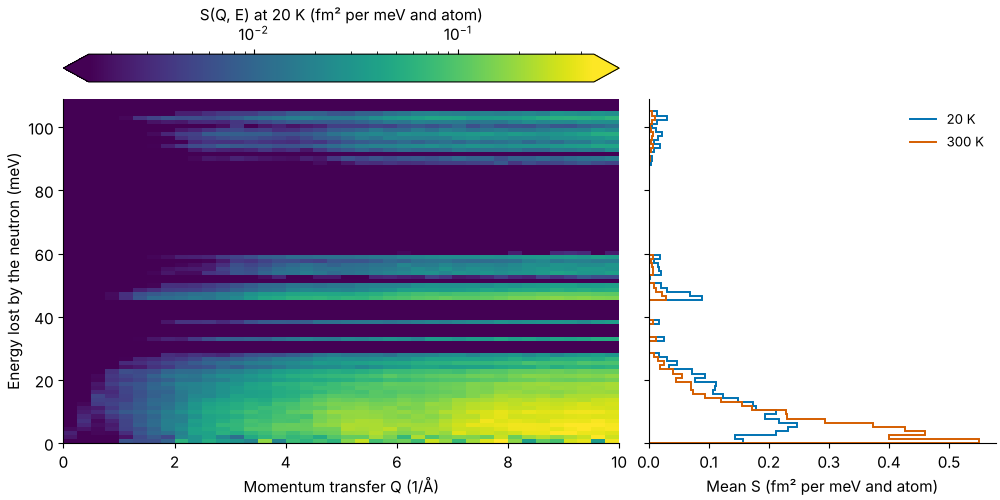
The coherent one-phonon scattering by a powder of S28 at 20 K (left, on a logarithmic scale), and its mean over Q from 2 to 10 1/Å at two temperatures (right). The speckle comes from sampling 100 vectors in each shell of Q.

These are the peaks of the mean spectrum at 20 K. A peak is a bin, 1.30 meV wide, that stands over three combined standard errors above the dip between it and any higher one. The search starts after the first bin that lies wholly above 0.1 THz, and at most the ten highest are listed.

| Energy (meV) | THz | S (fm² per meV and atom) | Standard error of S over ten batches of directions |
| --- | --- | --- | --- |
| 5.8 | 1.41 | 0.2469 | ±0.0027 |
| 9.7 | 2.35 | 0.2126 | ±0.0017 |
| 21.4 | 5.17 | 0.0942 | ±0.0007 |
| 25.3 | 6.11 | 0.0482 | ±0.0004 |
| 33.0 | 7.99 | 0.0257 | ±0.0006 |
| 46.0 | 11.12 | 0.0896 | ±0.0008 |
| 53.8 | 13.00 | 0.0200 | ±0.0003 |
| 93.9 | 22.71 | 0.0198 | ±0.0003 |
| 97.8 | 23.65 | 0.0225 | ±0.0004 |
| 103.0 | 24.91 | 0.0304 | ±0.0005 |

## Limits

As a test, six supercells were drawn from the harmonic phonons' own distribution of displacements, with zero-point motion. This is the rms force that the harmonic constants miss in them, as a share of the whole, at the first of 100, 300 and 600 K where it passes 40%. A large share need not shift an element's mean frequency much.

| T (K) | All atoms of S28 | O | K | Se | Ag |
| --- | --- | --- | --- | --- | --- |
| 300 | 43% | 46% | 40% | 39% | 45% |

The bars cover the sampling alone. Incoherent scattering, absorption, scattering by several phonons and the modes' widths are left out, as is which Q and E an instrument can reach. With the force constants interpolated between the supercell's own wave vectors, S28 has imaginary modes down to 0.49i THz, which are left out of any sum that meets them. At q = (1/2, 0, 1/2) in the conventional cell's reciprocal axes, interpolation gives 0.49i THz, and a supercell that holds that wave vector gives 0.25i THz. So the potential has a weak instability there, and values that hang on the lowest modes are unsure. In S28 43% of the rms force at 300 K isn't harmonic, so its values at that temperature and above are rough. No separate long-range electric term is added to the phonons, so the splitting of longitudinal from transverse optical modes is missing at Γ and rough near it.
